# Growing a film: the amorphous limit and substrates: Sc2Ti3Si3H30, polymorph S52

The nominal charges in Sc2Ti3Si3H30 are Sc +3, Ti +4, Si +4 and H -1.

Five copies of S1, of 114 atoms each, were melted in the learned potential at 2000 K, which is superheated and no melting point, and held there for 8 ps. Each liquid was relaxed as it stood, and also cooled from 1500 to 400 K at 34.4 K/ps and then relaxed.

To melt it, the crystal was expanded and heated in steps. The slowest element's mean square displacement in each step, as the median of the five, and then in each held liquid over its second half:
```
1200 K  0.73 Å²
1600 K  4.60 Å²
2000 K  4.64 Å²
in the liquids: 6.6 10.6 7.0 4.0 3.6 Å²
```

Energies in meV/atom at 0 K. Strongest Bragg peak (S1 has 0.38; above 0.5 not counted as a glass, a test that a recrystallised sample would pass here). Share of the nominal anions bonded to another one.
```
melt  quench   E - E(S1)  V/V(S1)  Bragg peak  paired anions
   1  at once     +103.9     1.00        0.10           0.49
   2  at once     +107.1     1.20        0.13           0.64
   3  at once      +89.4     1.07        0.10           0.44
   4  at once     +106.8     1.15        0.11           0.53
   5  at once      +94.8     1.20        0.10           0.49
   1  cooled       +98.9     1.20        0.08           0.49
   2  cooled      +105.9     1.18        0.12           0.62
   3  cooled       +89.3     1.11        0.10           0.49
   4  cooled       +79.9     1.18        0.14           0.53
   5  cooled       +99.2     1.17        0.10           0.51
at once: 5 glasses, lowest +89.4, mean +100.4, standard deviation 7.9
cooled: 5 glasses, lowest +79.9, mean +94.6, standard deviation 10.1
```

The samples are small and were cooled in picoseconds, so a real amorphous film would lie lower, and the limit is an upper bound. The standard deviation is between melts, and leaves out the error of the potential. Only lattices were compared, with nothing calculated of the interface or of reactions at it. Matches in large cells often arise by chance. The glasses have more bonds between anions than the crystal, so they aren't quite the same compound in another arrangement.

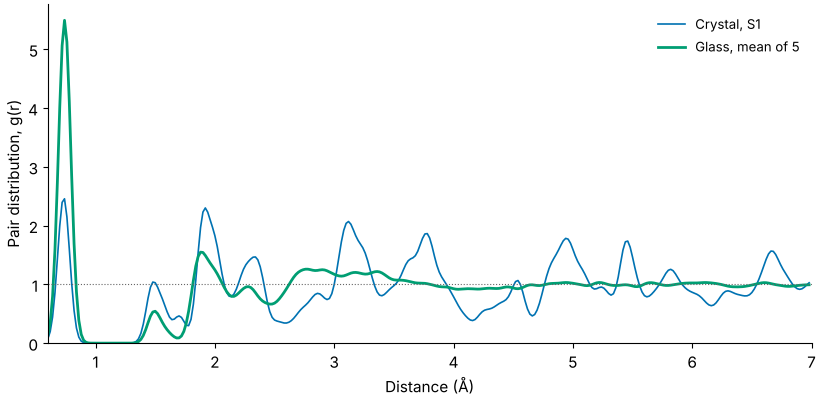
The pair distribution of all atoms in S1 and in the cooled glasses, broadened by 0.05 Å.

Each close polymorph's matches follow. Planes are indexed in the conventional cell on the first line, and a positive strain stretches the film.

```
S52: P1, a b c 3.149 5.692 25.132, angles 83.9 87.4 90.0, from DFT
substrate  face        film plane  cells, film:substrate  area (Å²)  film's strains (%)
ZnO        (0 0 0 1)   (0 0 1)                       1:2       18.1  +2.61 -1.68
SiC        (0 0 0 1)   (0 1 -2)                     1:11       90.0  +2.35 -2.48
AlN        (0 0 0 1)   (0 1 2)                      1:10       83.3  +2.66 -2.55
substrates that match: 3 of 29
```

```
S27: P1, a b c 3.356 4.874 26.313, angles 88.9 88.3 90.0, from DFT
substrates that match: 0 of 29
```

```
S31: P1, a b c 3.233 5.053 24.939, angles 92.1 90.8 90.0, from DFT
substrate  face        film plane  cells, film:substrate  area (Å²)  film's strains (%)
ZnO        (0 0 0 1)   (0 1 -1)                      1:9       81.4  +2.37 -2.70
substrates that match: 1 of 29
```

```
F3: P1, a b c 3.222 5.162 25.754, angles 92.2 91.0 90.0, from DFT, at this ordering's positions with shared sites taken as one
substrate  face        film plane  cells, film:substrate  area (Å²)  film's strains (%)
ZnO        (0 0 0 1)   (0 1 2)                      1:10       90.4  +0.76 -0.98
substrates that match: 1 of 29
```

```
S28: P1, a b c 3.343 4.858 26.591, angles 85.2 88.5 90.0, from DFT
substrates that match: 0 of 29
```

```
S172: P1, a b c 3.242 5.067 27.778, angles 85.8 88.6 90.0, from DFT
substrate  face        film plane  cells, film:substrate  area (Å²)  film's strains (%)
ZnO        (0 0 0 1)   (0 1 1)                      1:10       90.4  +1.35 -1.24
substrates that match: 1 of 29
```

```
S147: P1, a b c 3.240 5.071 27.146, angles 86.3 87.9 90.0, from DFT
substrate  face        film plane  cells, film:substrate  area (Å²)  film's strains (%)
ZnO        (0 0 0 1)   (0 1 -1)                     1:10       90.4  +1.75 -1.80
substrates that match: 1 of 29
```

```
S34: P1, a b c 3.135 5.095 25.562, angles 89.0 88.9 89.9, from DFT
substrate  face        film plane  cells, film:substrate  area (Å²)  film's strains (%)
SiC        (0 0 0 1)   (0 1 -1)                     1:10       81.8  +2.05 -2.16
AlN        (0 0 0 1)   (0 1 2)                      1:10       83.3  -0.51 -2.37
substrates that match: 2 of 29
```

```
S23: P1, a b c 3.055 5.156 25.862, angles 90.8 92.5 90.1, from DFT
substrate  face        film plane  cells, film:substrate  area (Å²)  film's strains (%)
MgF2       (1 1 0)     (0 1 0)                       1:4       78.8  +2.16 -2.33
SiC        (0 0 0 1)   (0 1 1)                      1:10       81.8  +2.81 -1.38
substrates that match: 2 of 29
```

```
S50: P1, a b c 3.323 4.833 26.829, angles 94.6 92.7 90.0, from DFT
substrates that match: 0 of 29
```

```
S170: P1, a b c 3.258 5.236 26.364, angles 93.0 90.5 90.1, from DFT
substrate  face        film plane  cells, film:substrate  area (Å²)  film's strains (%)
ZnO        (0 0 0 1)   (0 1 -2)                     1:10       90.4  +0.61 -0.97
substrates that match: 1 of 29
```

```
F2: P1, a b c 4.577 5.460 17.092, angles 86.2 83.3 65.2, from DFT, at this ordering's positions with shared sites taken as one
substrate  face        film plane  cells, film:substrate  area (Å²)  film's strains (%)
CdTe       (1 1 1)     (0 1 -2)                      1:5       92.1  +1.55 +0.03
substrates that match: 1 of 29
```

```
F1: P1, a b c 4.576 5.459 16.822, angles 88.3 82.7 65.3, from DFT, at this ordering's positions with shared sites taken as one
substrate  face        film plane  cells, film:substrate  area (Å²)  film's strains (%)
CdTe       (1 1 1)     (0 1 2)                       1:5       92.1  +1.84 +0.72
substrates that match: 1 of 29
```

Those substrates' conventional cells, in Å, as relaxed in r²SCAN+rVV10:
```
ZnO      P6_3mc    3.231 3.231 5.201
SiC      P6_3mc    3.074 3.074 10.063
AlN      P6_3mc    3.101 3.101 4.969
MgF2     P4_2/mnm  4.595 4.595 3.030
CdTe     F-43m     6.523 6.523 6.523
```
